# Raman spectra of a single crystal: Be2VBr8, polymorph S69

The nominal charges in Be2VBr8 are Be +2, V +4 and Br -1.

The modes are from r²SCAN+rVV10 with a Hubbard U of 4.66 eV on V, and the response to a field from HSE06, in our DFT code. The log of the vibrations tells of the spins and the U.

A single crystal shows a mode's Raman tensor entry by entry. With the laser polarised along i and the analyser along j, a line's area goes as the square of the entry ij, summed over a degenerate mode's partners, times (ν₀ − ν)⁴ (n + 1)/ν, as in a powder. So turning the crystal sorts the lines by symmetry. The tensors are those calculated for the Raman spectrum, in the Cartesian axes of the relaxed cell, and are printed in its log.

The largest area is that of the mode at 204 cm⁻¹ (A) in the geometry xx, where the squared entry is 11.5007 Å⁴/amu. With that as 100, at 532 nm and 300 K, the areas are:

| cm⁻¹ | Symmetry | xx | yy | zz | yz | xz | xy |
| --- | --- | --- | --- | --- | --- | --- | --- |
| 28.7 | A | 0.9 | 0.0 | 1.5 | 0.0 | 0.4 | 0.0 |
| 31.9 | B | 0.0 | 0.0 | 0.0 | 0.0 | 0.0 | 3.1 |
| 35.9 | A | 0.2 | 0.0 | 0.4 | 0.0 | 0.4 | 0.0 |
| 44.8 | B | 0.0 | 0.0 | 0.0 | 1.0 | 0.0 | 0.2 |
| 50.7 | B | 0.0 | 0.0 | 0.0 | 0.8 | 0.0 | 0.7 |
| 50.9 | A | 4.5 | 0.0 | 0.4 | 0.0 | 0.2 | 0.0 |
| 54.7 | B | 0.0 | 0.0 | 0.0 | 0.0 | 0.0 | 2.2 |
| 68.2 | A | 2.1 | 36.6 | 31.2 | 0.0 | 9.7 | 0.0 |
| 73.4 | A | 34.4 | 41.7 | 1.8 | 0.0 | 37.8 | 0.0 |
| 75.7 | B | 0.0 | 0.0 | 0.0 | 36.0 | 0.0 | 24.8 |
| 78.2 | A | 79.5 | 9.4 | 79.2 | 0.0 | 4.3 | 0.0 |
| 91.8 | B | 0.0 | 0.0 | 0.0 | 2.3 | 0.0 | 27.7 |
| 94.0 | A | 13.8 | 0.0 | 6.0 | 0.0 | 34.9 | 0.0 |
| 105.7 | B | 0.0 | 0.0 | 0.0 | 0.2 | 0.0 | 0.1 |
| 108.2 | B | 0.0 | 0.0 | 0.0 | 0.0 | 0.0 | 0.2 |
| 109.8 | B | 0.0 | 0.0 | 0.0 | 0.3 | 0.0 | 0.9 |
| 111.8 | B | 0.0 | 0.0 | 0.0 | 3.3 | 0.0 | 0.2 |
| 168.0 | A | 1.2 | 0.0 | 1.2 | 0.0 | 1.5 | 0.0 |
| 170.9 | A | 0.0 | 0.1 | 0.0 | 0.0 | 0.0 | 0.0 |
| 202.3 | A | 4.9 | 2.9 | 0.3 | 0.0 | 0.0 | 0.0 |
| 203.6 | A | 100.0 | 40.7 | 61.4 | 0.0 | 0.3 | 0.0 |
| 330.3 | A | 0.1 | 0.2 | 0.1 | 0.0 | 0.1 | 0.0 |
| 334.3 | B | 0.0 | 0.0 | 0.0 | 0.1 | 0.0 | 0.7 |
| 373.1 | B | 0.0 | 0.0 | 0.0 | 0.0 | 0.0 | 0.0 |
| 380.0 | B | 0.0 | 0.0 | 0.0 | 0.1 | 0.0 | 0.5 |
| 381.8 | B | 0.0 | 0.0 | 0.0 | 1.0 | 0.0 | 0.0 |
| 427.3 | A | 0.0 | 0.0 | 0.0 | 0.0 | 0.0 | 0.0 |
| 516.4 | B | 0.0 | 0.0 | 0.0 | 0.0 | 0.0 | 0.0 |
| 529.5 | B | 0.0 | 0.0 | 0.0 | 0.5 | 0.0 | 0.1 |
| 598.1 | A | 0.0 | 0.0 | 0.1 | 0.0 | 0.0 | 0.0 |

The polar modes' values are for transverse waves, and a geometry that makes a longitudinal or an oblique wave would shift them.

The Raman tensors are static ones, which hold for a laser well below the crystal's electronic transitions. On its k-mesh, r²SCAN+rVV10+U gives a gap of 1.33 eV and a smallest direct gap of 1.47 eV. The HSE06 run for the field gives a gap of 1.92 eV on its own mesh. The laser's 2.33 eV is above every gap calculated here, so the crystal is likely to absorb the light and scatter it resonantly.

These gaps are only a guide to where absorption starts, since semilocal functionals tend to make gaps too small, a k-mesh can miss the band edges, and excitons are left out. The modes' frequencies and symmetries don't depend on the laser, but the strengths are those of scattering far from resonance, and a spectrum measured with this laser may have different ones.

A band gap doesn't give the energies of any transitions within the d shell of V, which can lie below it. One near the laser's energy could change the lines' strengths.

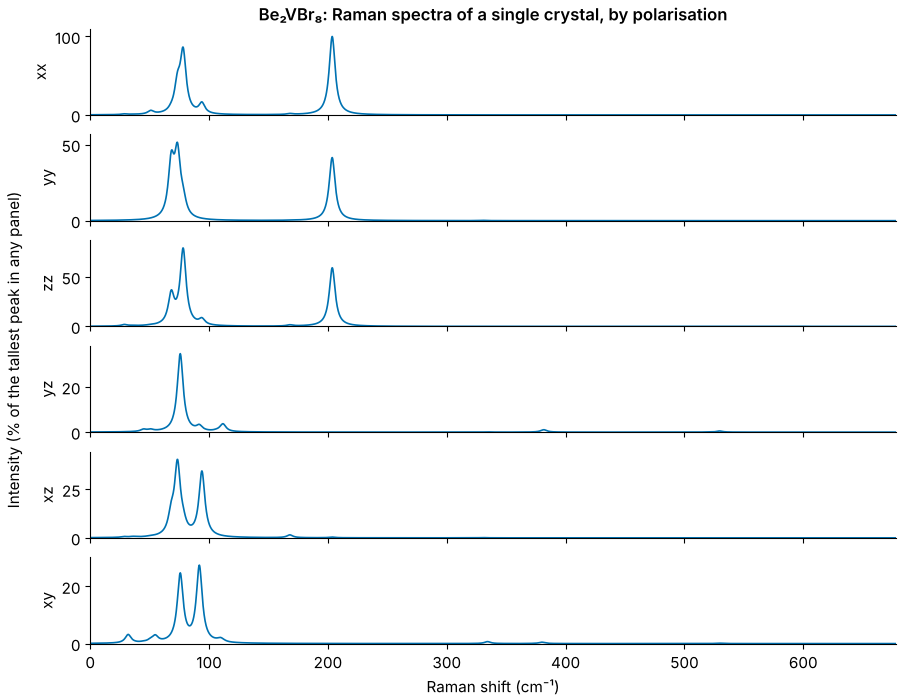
The Raman spectra of a single crystal of polymorph S69 of Be2VBr8 at 532 nm and 300 K, with resonance left out. Each panel's two letters are the Cartesian axes along which the incoming and the scattered light are polarised, and each has its own scale. Lines are drawn 6 cm⁻¹ wide.
